# Inelastic neutron scattering: Y2V4Cu3O16, polymorph S4

The nominal charges in Y2V4Cu3O16 are Y +3, V +5, Cu +2 and O -2.

The phonons here are calculated in the learned interatomic potential that was used for the structure search.

A neutron that creates a phonon loses that phonon's energy, so the scattering at each momentum transfer Q maps the spectrum. For one mode of angular frequency ω and eigenvector e, the strength is |Σ b·exp(−Q·U·Q/2)·(Q·e)/√m|²·(n + 1)·ħ/(2ω). Σ runs over the primitive cell's N atoms, b is the natural element's coherent scattering length in pymatgen's table, U the atom's mean square displacement, m its mass and n the mode's occupation. The dynamical matrix is taken at Q with the atoms' positions in its phases, so e already holds the phase factor through which the atoms interfere. S(Q, E) is the sum of the strengths in an energy bin, averaged over the directions of Q, and divided by N and by the bin's width. Modes under 0.1 THz are left out.

## Polymorph S4

The phonons are the learned potential's, from a supercell of 2825 atoms. In each of 40 shells of Q, 0.25 1/Å thick, 100 vectors were drawn at random. The table gives S(Q, E) in thousandths of fm² per meV and atom, averaged over ranges of Q in 1/Å. Empty rows are skipped. Below the optical modes the scattering comes from few of the vectors, and is the least sure. Warming fills the low modes, but its thermal factor also weakens every one-phonon line, so the warm spectrum can lie under the cold one at high energies.

| Energy (meV) | 20 K, Q 0 to 2 | 20 K, Q 2 to 4 | 20 K, Q 4 to 6 | 20 K, Q 6 to 8 | 20 K, Q 8 to 10 | 300 K, Q 2 to 10 |
| --- | --- | --- | --- | --- | --- | --- |
| 0.0 to 2.6 | 0.1 | 0.8 | 1.2 | 14.2 | 5.3 | 41.9 |
| 2.6 to 5.2 | 0.2 | 1.9 | 5.9 | 23.3 | 35.1 | 75.4 |
| 5.2 to 7.9 | 0.4 | 6.2 | 15.7 | 31.4 | 52.4 | 85.1 |
| 7.9 to 10.5 | 2.1 | 18.0 | 51.0 | 88.1 | 122.8 | 166.3 |
| 10.5 to 13.1 | 2.0 | 20.4 | 52.5 | 98.1 | 142.2 | 156.1 |
| 13.1 to 15.7 | 2.0 | 26.0 | 60.7 | 116.9 | 172.2 | 164.1 |
| 15.7 to 18.4 | 1.9 | 27.2 | 65.8 | 119.9 | 165.0 | 148.0 |
| 18.4 to 21.0 | 1.6 | 21.8 | 54.3 | 98.0 | 143.8 | 111.7 |
| 21.0 to 23.6 | 1.5 | 19.3 | 48.0 | 88.0 | 127.5 | 92.1 |
| 23.6 to 26.2 | 1.3 | 18.1 | 46.0 | 87.1 | 122.2 | 82.8 |
| 26.2 to 28.9 | 1.4 | 16.3 | 42.2 | 76.1 | 111.9 | 70.8 |
| 28.9 to 31.5 | 1.4 | 15.1 | 39.6 | 70.1 | 99.5 | 62.0 |
| 31.5 to 34.1 | 0.9 | 11.3 | 27.1 | 49.9 | 71.9 | 42.7 |
| 34.1 to 36.7 | 0.9 | 10.0 | 27.3 | 52.2 | 72.3 | 41.6 |
| 36.7 to 39.4 | 1.3 | 11.6 | 29.5 | 53.5 | 79.6 | 43.3 |
| 39.4 to 42.0 | 1.2 | 9.5 | 24.9 | 44.0 | 66.5 | 34.9 |
| 42.0 to 44.6 | 1.1 | 8.6 | 22.6 | 37.6 | 59.7 | 30.3 |
| 44.6 to 47.2 | 1.6 | 9.0 | 23.6 | 42.5 | 64.3 | 32.1 |
| 47.2 to 49.9 | 1.7 | 8.6 | 22.3 | 39.8 | 59.9 | 29.9 |
| 49.9 to 52.5 | 1.7 | 8.6 | 23.5 | 39.4 | 62.4 | 30.5 |
| 52.5 to 55.1 | 1.9 | 8.6 | 22.1 | 37.3 | 58.4 | 28.5 |
| 55.1 to 57.7 | 1.8 | 6.4 | 16.9 | 31.9 | 45.1 | 22.2 |
| 57.7 to 60.4 | 1.0 | 3.8 | 9.9 | 16.7 | 27.2 | 12.7 |
| 60.4 to 63.0 | 0.7 | 3.1 | 8.3 | 13.6 | 21.4 | 10.1 |
| 63.0 to 65.6 | 0.6 | 1.8 | 5.0 | 9.3 | 14.5 | 6.6 |
| 65.6 to 68.2 | 0.4 | 1.8 | 4.8 | 8.7 | 13.4 | 6.3 |
| 68.2 to 70.8 | 0.9 | 3.5 | 9.2 | 16.7 | 26.5 | 12.1 |
| 86.6 to 89.2 | 0.2 | 2.1 | 5.7 | 10.7 | 14.3 | 6.8 |
| 89.2 to 91.8 | 0.2 | 2.7 | 7.1 | 11.9 | 18.2 | 8.3 |
| 91.8 to 94.5 | 0.2 | 3.1 | 7.7 | 13.6 | 20.4 | 9.3 |
| 94.5 to 97.1 | 0.4 | 3.0 | 8.2 | 14.2 | 21.6 | 9.7 |
| 97.1 to 99.7 | 0.3 | 1.7 | 4.5 | 8.8 | 13.0 | 5.8 |
| 99.7 to 102.3 | 0.7 | 2.8 | 7.2 | 13.4 | 19.8 | 8.8 |
| 102.3 to 105.0 | 0.7 | 2.9 | 7.1 | 13.2 | 20.3 | 8.9 |
| 105.0 to 107.6 | 0.5 | 2.0 | 5.4 | 9.6 | 15.6 | 6.6 |
| 107.6 to 110.2 | 0.3 | 1.1 | 3.0 | 5.4 | 8.4 | 3.6 |
| 110.2 to 112.8 | 0.2 | 1.3 | 3.4 | 5.9 | 9.0 | 3.9 |
| 112.8 to 115.5 | 0.1 | 0.5 | 1.1 | 2.4 | 3.5 | 1.5 |
| 118.1 to 120.7 | 0.3 | 1.3 | 3.3 | 6.2 | 9.4 | 3.8 |
| 120.7 to 123.3 | 0.0 | 0.0 | 0.1 | 0.2 | 0.2 | 0.1 |

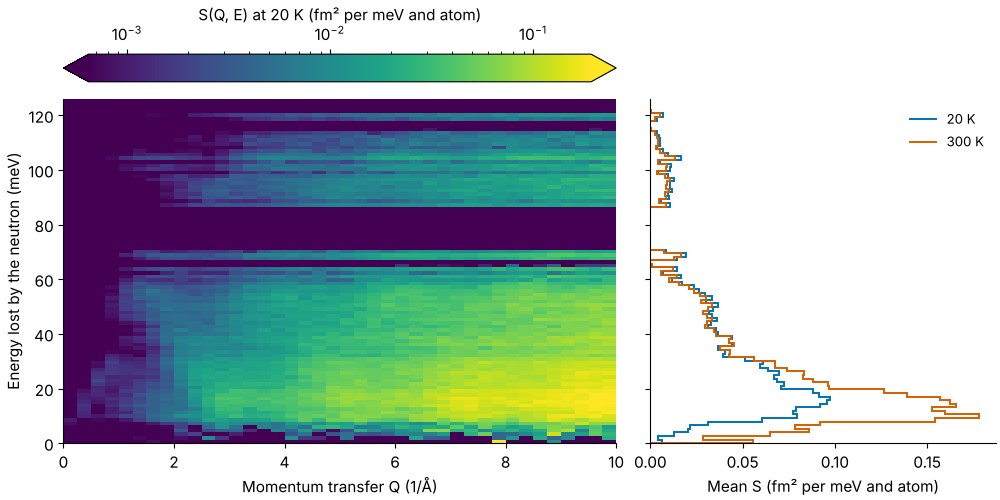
The coherent one-phonon scattering by a powder of S4 at 20 K (left, on a logarithmic scale), and its mean over Q from 2 to 10 1/Å at two temperatures (right). The speckle comes from sampling 100 vectors in each shell of Q.

These are the peaks of the mean spectrum at 20 K. A peak is a bin, 1.31 meV wide, that stands over three combined standard errors above the dip between it and any higher one. The search starts after the first bin that lies wholly above 0.1 THz, and at most the ten highest are listed.

| Energy (meV) | THz | S (fm² per meV and atom) | Standard error of S over ten batches of directions |
| --- | --- | --- | --- |
| 16.4 | 3.97 | 0.0974 | ±0.0019 |
| 36.1 | 8.72 | 0.0444 | ±0.0009 |
| 45.3 | 10.94 | 0.0361 | ±0.0007 |
| 50.5 | 12.21 | 0.0369 | ±0.0009 |
| 61.0 | 14.75 | 0.0164 | ±0.0006 |
| 63.6 | 15.39 | 0.0146 | ±0.0003 |
| 68.9 | 16.65 | 0.0192 | ±0.0005 |
| 92.5 | 22.37 | 0.0119 | ±0.0003 |
| 96.4 | 23.32 | 0.0127 | ±0.0004 |
| 104.3 | 25.22 | 0.0164 | ±0.0002 |

## Limits

As a test, six supercells were drawn from the harmonic phonons' own distribution of displacements, with zero-point motion. This is the rms force that the harmonic constants miss in them, as a share of the whole, at the first of 100, 300 and 600 K where it passes 40%. The test's supercell is smaller than the phonons', and has harmonic constants of its own. A large share need not shift an element's mean frequency much.

| T (K) | All atoms of S4 | O | V | Cu | Y |
| --- | --- | --- | --- | --- | --- |
| 600 | 29% | 29% | 24% | 43% | 30% |

The bars cover the sampling alone. Incoherent scattering, absorption, scattering by several phonons and the modes' widths are left out, as is which Q and E an instrument can reach. For Cu in S4 43% of the rms force isn't harmonic at 600 K, so that element's motion is rough from there. No separate long-range electric term is added to the phonons, so the splitting of longitudinal from transverse optical modes is missing at Γ and rough near it. The potential has no spins, and magnetic scattering is left out.
